# Infrared spectrum and reflectivity: Yb4Pb3Se3N12, polymorph S42

The nominal charges in Yb4Pb3Se3N12 are Yb +3, Pb +4, Se +4 and N -3.

## The lines

A vibration absorbs infrared light if it moves charge. Its dipole p is the sum over the atoms of the Born charge times the mass-weighted eigenvector over the root of the mass. The modes are from r²SCAN+rVV10 with a Hubbard U of 4.28 eV on Yb and the Born charges from HSE06, both in our DFT code. A line's strength, averaged over directions, is 974.88 |p|² in km/mol of cells, with p in e/√amu. For the strongest, at 381 cm⁻¹ (A), that is 974.88 × 4.19442 = 4089.1 km/mol, and the cell holds one formula unit.

The log of the vibrations tells of the spins and the U.

| cm⁻¹ | µm | Symmetry | Strength (km/mol per formula unit) | Share of all (%) | Share along x, y, z (%) | Kinetic energy and motion |
| --- | --- | --- | --- | --- | --- | --- |
| 11.1 | 897.7 | A | 3.73 | 0.0 | 100 0 0 | Yb 43%, Pb 37% |
| 19.7 | 508.7 | A | 0.0827 | 0.0 | 2 98 0 | N 92%; shifts N₂ groups |
| 21.1 | 473.6 | A | 0.0181 | 0.0 | 0 100 0 | Yb 40%, Pb 37% |
| 23.1 | 433.2 | A | 1.24 | 0.0 | 0 100 0 | N 91%; shifts N₂ groups |
| 30.1 | 332.6 | A | 2.08 | 0.0 | 40 60 0 | N 91%; shifts N₂ groups |
| 32.0 | 312.3 | A | 0.668 | 0.0 | 2 89 9 | N 94%; shifts N₂ groups |
| 36.2 | 276.2 | A | 1.68 | 0.0 | 84 16 0 | Pb 85% |
| 40.0 | 249.9 | A | 0.920 | 0.0 | 0 77 23 | Pb 41%, Yb 34% |
| 41.4 | 241.8 | A | 21.4 | 0.2 | 4 96 0 | N 88%; shifts N₂ groups |
| 43.4 | 230.4 | A | 13.6 | 0.1 | 96 4 0 | Pb 42%, N 30%, Yb 27% |
| 44.8 | 223.3 | A | 3.60 | 0.0 | 2 98 0 | N 77%; shifts N₂ groups |
| 49.2 | 203.3 | A | 26.4 | 0.2 | 98 2 0 | Pb 51%, Yb 44% |
| 50.1 | 199.7 | A | 163 | 1.3 | 0 100 0 | Pb 83%, Se 16% |
| 51.9 | 192.7 | A | 540 | 4.3 | 0 100 0 | Se 71%, Pb 24% |
| 56.7 | 176.3 | A | 0.259 | 0.0 | 0 98 2 | N 99%; turns N₂ groups |
| 60.8 | 164.5 | A | 163 | 1.3 | 0 100 0 | N 61%, Se 26%; shifts N₂ groups |
| 61.1 | 163.7 | A | 358 | 2.8 | 0 100 0 | Se 44%, N 38%, Pb 15% |
| 63.0 | 158.8 | A | 28.3 | 0.2 | 0 100 0 | N 96%; shifts N₂ groups |
| 64.6 | 154.9 | A | 2.99 | 0.0 | 25 75 0 | N 98%; shifts N₂ groups |
| 70.3 | 142.3 | A | 3.79 | 0.0 | 0 100 0 | Yb 48%, Pb 34%, Se 15% |
| 71.8 | 139.2 | A | 1.74 | 0.0 | 2 98 0 | N 98%; turns N₂ groups |
| 74.9 | 133.6 | A | 0.448 | 0.0 | 1 32 67 | N 83%, Pb 15%; turns N₂ groups |
| 76.7 | 130.4 | A | 138 | 1.1 | 0 100 0 | Yb 53%, Se 24%, Pb 21% |
| 77.3 | 129.4 | A | 6.73 | 0.1 | 0 80 20 | Pb 62%, N 30% |
| 82.8 | 120.7 | A | 0.475 | 0.0 | 76 7 17 | N 87%; shifts N₂ groups |
| 87.4 | 114.4 | A | 25.6 | 0.2 | 100 0 0 | N 97%; turns N₂ groups |
| 91.9 | 108.8 | A | 247 | 2.0 | 100 0 0 | Se 72%, N 17% |
| 92.3 | 108.3 | A | 16.6 | 0.1 | 100 0 0 | N 95%; turns N₂ groups |
| 94.8 | 105.5 | A | 335 | 2.7 | 100 0 0 | N 50%, Se 43% |
| 95.3 | 105.0 | A | 27.7 | 0.2 | 100 0 0 | N 86%; turns N₂ groups |
| 95.7 | 104.5 | A | 34.8 | 0.3 | 100 0 0 | N 76%, Se 19%; turns N₂ groups |
| 96.7 | 103.4 | A | 200 | 1.6 | 100 0 0 | N 66%, Se 29%; turns N₂ groups |
| 96.8 | 103.3 | A | 5.59 | 0.0 | 98 2 0 | N 85%; shifts N₂ groups |
| 98.6 | 101.4 | A | 287 | 2.3 | 100 0 0 | Se 90% |
| 99.0 | 101.0 | A | 7.51 | 0.1 | 1 24 75 | Yb 38%, Se 38% |
| 100.8 | 99.2 | A | 12.1 | 0.1 | 0 45 54 | Pb 53%, Yb 20% |
| 102.0 | 98.0 | A | 363 | 2.9 | 0 100 0 | Se 68%, Pb 31% |
| 107.3 | 93.2 | A | 5.63 | 0.0 | 0 7 93 | Pb 39%, Yb 34%, Se 23% |
| 123.5 | 81.0 | A | 1.17 | 0.0 | 0 17 83 | Yb 69%, Pb 15% |
| 144.3 | 69.3 | A | 0.303 | 0.0 | 100 0 0 | Yb 99% |
| 146.9 | 68.1 | A | 4.93 | 0.0 | 0 0 100 | Yb 51%, Se 48% |
| 147.6 | 67.8 | A | 19.0 | 0.2 | 100 0 0 | Yb 99% |
| 148.8 | 67.2 | A | 0.263 | 0.0 | 0 17 83 | Yb 55%, Se 44% |
| 163.4 | 61.2 | A | 23.8 | 0.2 | 0 100 0 | Yb 98% |
| 168.9 | 59.2 | A | 1.06 | 0.0 | 0 100 0 | Yb 99% |
| 183.1 | 54.6 | A | 5.39 | 0.0 | 0 1 99 | Se 74%, Yb 24% |
| 305.2 | 32.8 | A | 2447 | 19.4 | 0 100 0 | N 94%; stretches Yb–N |
| 325.3 | 30.7 | A | 2047 | 16.3 | 0 100 0 | N 96%; stretches Yb–N |
| 374.7 | 26.7 | A | 49.2 | 0.4 | 100 0 0 | N 95%; stretches Yb–N |
| 380.9 | 26.3 | A | 4089 | 32.5 | 100 0 0 | N 95%; stretches Yb–N |
| 404.2 | 24.7 | A | 19.9 | 0.2 | 0 9 91 | N 98%; stretches Yb–N |
| 414.9 | 24.1 | A | 63.4 | 0.5 | 0 100 0 | N 100%; stretches Yb–N |
| 418.4 | 23.9 | A | 11.3 | 0.1 | 100 0 0 | N 100%; stretches Yb–N |
| 429.8 | 23.3 | A | 136 | 1.1 | 0 100 0 | N 100%; stretches Yb–N |
| 439.1 | 22.8 | A | 17.4 | 0.1 | 0 1 99 | N 98%; stretches Pb–N |
| 453.7 | 22.0 | A | 94.4 | 0.7 | 100 0 0 | N 98%; stretches Yb–N |
| 493.5 | 20.3 | A | 331 | 2.6 | 0 0 100 | N 95%; stretches Pb–N and Yb–N |
| 524.9 | 19.0 | A | 173 | 1.4 | 0 0 100 | N 95%; stretches Pb–N and Yb–N |
| 2397.4 | 4.2 | A | 4.90 | 0.0 | 1 0 99 | N 100%; stretches N–N |
| 2397.5 | 4.2 | A | 0.329 | 0.0 | 0 0 100 | N 100%; stretches N–N |
| 2411.5 | 4.1 | A | 0.0022 | 0.0 | 0 3 97 | N 100%; stretches N–N |
| 2412.7 | 4.1 | A | 0.0003 | 0.0 | 4 55 41 | N 100%; stretches N–N |

The mode at 9 cm⁻¹ (A) can't be told from zero, as the noise in the force constants is worth up to 11 cm⁻¹ there.

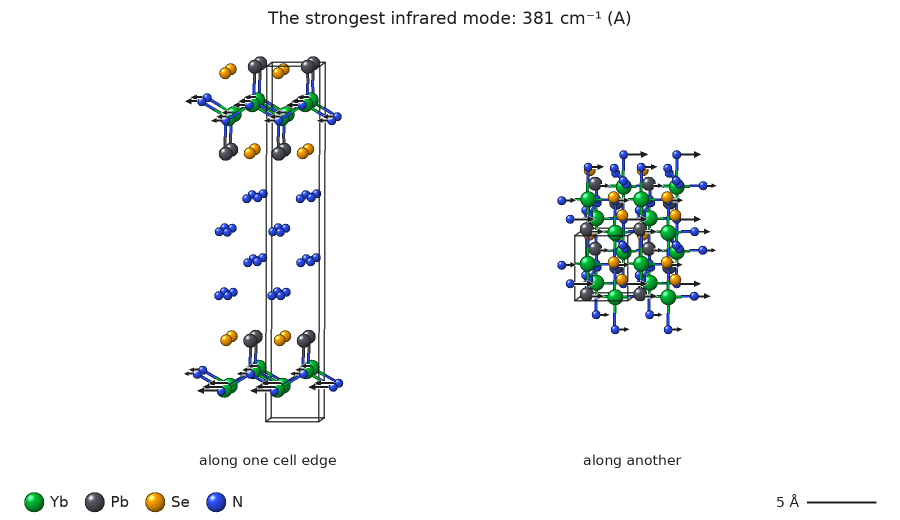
The strongest infrared mode of polymorph S42 of Yb4Pb3Se3N12, at 381 cm⁻¹ (A). Its kinetic energy and motion: N 95%; stretches Yb–N. The arrows give the atoms' displacements, much enlarged and seen along two edges of the cell. Those under 15% of the largest are left out.

## The spectrum

A line's oscillator tensor is S(αβ) = 4π(e²/4πε₀) p(α) p(β)/V, with e²/4πε₀ = 14.400 eV Å and V = 468.26 Å³, times 521.47² to put it in cm⁻². With ε∞, from the permittivity's run, in the last row:

| cm⁻¹ | S xx | yy | zz | yz | xz | xy |
| --- | --- | --- | --- | --- | --- | --- |
| 11.1 | 401 | 1 | 0 | 0 | 0 | -22 |
| 19.7 | 0 | 9 | 0 | 0 | 0 | 1 |
| 21.1 | 0 | 2 | 0 | 0 | 0 | 0 |
| 23.1 | 0 | 134 | 0 | 0 | 0 | 2 |
| 30.1 | 90 | 134 | 0 | 2 | -2 | -110 |
| 32.0 | 1 | 64 | 7 | -21 | 3 | -9 |
| 36.2 | 152 | 29 | 0 | -1 | -2 | 67 |
| 40.0 | 0 | 76 | 23 | 42 | 1 | 1 |
| 41.4 | 95 | 2216 | 0 | 23 | 5 | 458 |
| 43.4 | 1404 | 58 | 0 | -2 | 8 | -286 |
| 44.8 | 7 | 381 | 1 | 17 | -2 | -50 |
| 49.2 | 2802 | 44 | 0 | 1 | -5 | -350 |
| 50.1 | 4 | 17575 | 0 | -7 | 0 | 265 |
| 51.9 | 1 | 58188 | 1 | 174 | -1 | -192 |
| 56.7 | 0 | 27 | 1 | -4 | 0 | 0 |
| 60.8 | 0 | 17518 | 4 | 256 | 1 | 59 |
| 61.1 | 1 | 38638 | 1 | -205 | 1 | -168 |
| 63.0 | 1 | 3053 | 0 | -18 | 0 | 41 |
| 64.6 | 79 | 243 | 0 | 7 | 4 | 139 |
| 70.3 | 0 | 408 | 1 | 16 | 0 | -11 |
| 71.8 | 3 | 184 | 0 | 5 | -1 | -25 |
| 74.9 | 1 | 16 | 32 | -22 | 4 | -3 |
| 76.7 | 0 | 14826 | 3 | -222 | -1 | 69 |
| 77.3 | 1 | 583 | 142 | 287 | -11 | -23 |
| 82.8 | 39 | 4 | 9 | -6 | 18 | -12 |
| 87.4 | 2757 | 3 | 0 | -1 | 18 | -91 |
| 91.9 | 26601 | 2 | 0 | 0 | 29 | 247 |
| 92.3 | 1784 | 8 | 0 | 0 | -6 | 120 |
| 94.8 | 36148 | 1 | 1 | -1 | 135 | -137 |
| 95.3 | 2982 | 0 | 5 | 0 | -118 | -12 |
| 95.7 | 3736 | 15 | 0 | 2 | -33 | -233 |
| 96.7 | 21578 | 0 | 0 | 0 | 82 | 21 |
| 96.8 | 591 | 10 | 1 | -4 | -29 | 75 |
| 98.6 | 30946 | 1 | 0 | 0 | -18 | 141 |
| 99.0 | 7 | 194 | 609 | -343 | 66 | -37 |
| 100.8 | 6 | 586 | 708 | -644 | -64 | 58 |
| 102.0 | 0 | 39102 | 11 | 658 | -1 | -62 |
| 107.3 | 0 | 40 | 567 | 150 | -2 | 0 |
| 123.5 | 0 | 21 | 105 | -47 | 1 | 0 |
| 144.3 | 33 | 0 | 0 | 0 | 0 | 0 |
| 146.9 | 0 | 0 | 531 | 7 | 5 | 0 |
| 147.6 | 2050 | 0 | 0 | 0 | -1 | 2 |
| 148.8 | 0 | 5 | 23 | -11 | 0 | 0 |
| 163.4 | 0 | 2570 | 1 | -47 | 0 | 1 |
| 168.9 | 0 | 114 | 0 | 2 | 0 | 0 |
| 183.1 | 0 | 8 | 573 | 67 | -2 | 0 |
| 305.2 | 0 | 263710 | 8 | -1448 | 1 | -240 |
| 325.3 | 0 | 220606 | 1 | 553 | 0 | 135 |
| 374.7 | 5299 | 0 | 0 | 0 | 1 | -32 |
| 380.9 | 440768 | 0 | 0 | 0 | 403 | 175 |
| 404.2 | 1 | 190 | 1952 | 608 | -50 | -15 |
| 414.9 | 2 | 6831 | 0 | -54 | 1 | -121 |
| 418.4 | 1214 | 1 | 0 | 0 | 0 | 28 |
| 429.8 | 1 | 14680 | 5 | 277 | 2 | 123 |
| 439.1 | 0 | 13 | 1867 | -157 | -5 | 0 |
| 453.7 | 10171 | 0 | 0 | 0 | -5 | -9 |
| 493.5 | 0 | 29 | 35649 | -1013 | -96 | 3 |
| 524.9 | 0 | 5 | 18602 | 305 | -45 | -1 |
| 2397.4 | 5 | 0 | 523 | 0 | -50 | 0 |
| 2397.5 | 0 | 0 | 35 | -1 | 1 | 0 |
| 2411.5 | 0 | 0 | 0 | 0 | 0 | 0 |
| 2412.7 | 0 | 0 | 0 | 0 | 0 | 0 |
| ε∞ | 7.280 | 8.216 | 2.888 | 0.014 | -0.002 | 0.000 |

Each line is a damped oscillator, which adds S/(ω₀² − ω² − iγω) to ε∞. A harmonic calculation gives no γ, so for drawing and tabulating the curves it is set to 3 cm⁻¹ plus 2% of ω₀, which is a setting and not a result. The peaks' heights rest on that, and their areas don't. With the complex index N = √ε, the reflectivity at normal incidence is |(N − 1)/(N + 1)|² and the absorption coefficient is 4πω Im N, with ω in cm⁻¹. Where a line is strong enough for its longitudinal frequency to lie well above it compared with the damping, the real part of the permittivity along its polarisation is negative over much of the range between the two, so light of that polarisation is strongly reflected there (a reststrahlen band), with a peak reflectivity that depends on the assumed damping. The permittivity has off-diagonal entries, which mix the polarisations, so these curves from its diagonal are approximate.

| cm⁻¹ | ε xx (real, imaginary) | ε yy (real, imaginary) | ε zz (real, imaginary) | Reflectivity along x, y, z (%) | Mean absorption (cm⁻¹) |
| --- | --- | --- | --- | --- | --- |
| 40 | 34.25, 3.85 | 127.79, 24.04 | 3.43, 0.16 | 50.3 70.5 9.0 | 240 |
| 80 | 57.65, 7.82 | -39.40, 19.68 | 3.45, 0.25 | 59.1 87.3 9.1 | 2359 |
| 120 | -13.20, 2.76 | -9.53, 2.23 | 2.81, 0.15 | 90.1 87.5 6.4 | 3421 |
| 160 | 2.66, 0.55 | 6.74, 1.65 | 2.95, 0.05 | 6.3 20.6 7.0 | 334 |
| 200 | 7.24, 0.23 | 10.91, 0.43 | 2.98, 0.03 | 21.0 28.7 7.1 | 96.2 |
| 240 | 9.69, 0.22 | 16.57, 0.75 | 3.11, 0.01 | 26.4 36.7 7.6 | 130 |
| 280 | 12.12, 0.34 | 31.06, 3.83 | 3.18, 0.01 | 30.7 48.6 7.9 | 462 |
| 320 | 16.35, 0.86 | 16.54, 40.22 | 3.26, 0.01 | 36.5 60.5 8.2 | 5068 |
| 360 | 33.58, 6.79 | -9.21, 2.01 | 3.38, 0.03 | 50.3 88.1 8.7 | 5492 |
| 400 | -20.93, 7.91 | 0.05, 0.83 | 3.72, 0.32 | 86.4 16.1 10.2 | 8986 |
| 440 | -1.91, 1.21 | 0.49, 1.02 | 3.68, 0.46 | 59.2 8.5 10.1 | 3929 |
| 480 | 1.05, 0.41 | 3.22, 0.18 | 5.42, 1.12 | 1.0 8.1 16.5 | 979 |
| 520 | 3.05, 0.18 | 4.40, 0.10 | 2.85, 2.03 | 7.4 12.6 11.6 | 1408 |
| 560 | 4.09, 0.10 | 5.16, 0.07 | 1.88, 0.15 | 11.5 15.1 2.5 | 221 |
| 600 | 4.75, 0.07 | 5.68, 0.05 | 2.33, 0.04 | 13.8 16.7 4.4 | 99.3 |
| 640 | 5.20, 0.05 | 6.07, 0.04 | 2.51, 0.02 | 15.3 17.9 5.1 | 64.9 |
| 680 | 5.54, 0.04 | 6.38, 0.03 | 2.61, 0.01 | 16.3 18.7 5.5 | 47.8 |
| 720 | 5.79, 0.03 | 6.61, 0.02 | 2.66, 0.01 | 17.0 19.4 5.8 | 37.4 |
| 760 | 5.98, 0.02 | 6.81, 0.02 | 2.70, 0.01 | 17.6 19.9 5.9 | 30.4 |
| 800 | 6.14, 0.02 | 6.96, 0.01 | 2.73, 0.00 | 18.1 20.3 6.1 | 25.3 |
| 840 | 6.27, 0.01 | 7.10, 0.01 | 2.76, 0.00 | 18.4 20.6 6.2 | 21.6 |
| 880 | 6.38, 0.01 | 7.21, 0.01 | 2.77, 0.00 | 18.7 20.9 6.2 | 18.7 |
| 920 | 6.47, 0.01 | 7.30, 0.01 | 2.79, 0.00 | 19.0 21.1 6.3 | 16.3 |
| 960 | 6.54, 0.01 | 7.38, 0.01 | 2.80, 0.00 | 19.2 21.3 6.3 | 14.5 |
| 1000 | 6.61, 0.01 | 7.45, 0.01 | 2.81, 0.00 | 19.4 21.5 6.4 | 12.9 |
| 1040 | 6.67, 0.01 | 7.52, 0.01 | 2.82, 0.00 | 19.5 21.7 6.4 | 11.6 |
| 1080 | 6.72, 0.01 | 7.57, 0.01 | 2.82, 0.00 | 19.6 21.8 6.4 | 10.5 |
| 1120 | 6.76, 0.00 | 7.62, 0.00 | 2.83, 0.00 | 19.8 21.9 6.5 | 9.57 |
| 1160 | 6.80, 0.00 | 7.66, 0.00 | 2.83, 0.00 | 19.9 22.0 6.5 | 8.76 |
| 1200 | 6.83, 0.00 | 7.70, 0.00 | 2.84, 0.00 | 19.9 22.1 6.5 | 8.05 |
| 1240 | 6.86, 0.00 | 7.73, 0.00 | 2.84, 0.00 | 20.0 22.2 6.5 | 7.43 |
| 1280 | 6.89, 0.00 | 7.77, 0.00 | 2.84, 0.00 | 20.1 22.3 6.5 | 6.88 |
| 1320 | 6.92, 0.00 | 7.79, 0.00 | 2.85, 0.00 | 20.2 22.3 6.5 | 6.39 |
| 1360 | 6.94, 0.00 | 7.82, 0.00 | 2.85, 0.00 | 20.2 22.4 6.6 | 5.96 |
| 1400 | 6.96, 0.00 | 7.84, 0.00 | 2.85, 0.00 | 20.3 22.4 6.6 | 5.57 |
| 1440 | 6.98, 0.00 | 7.86, 0.00 | 2.86, 0.00 | 20.3 22.5 6.6 | 5.22 |
| 1480 | 6.99, 0.00 | 7.88, 0.00 | 2.86, 0.00 | 20.4 22.5 6.6 | 4.90 |
| 1520 | 7.01, 0.00 | 7.90, 0.00 | 2.86, 0.00 | 20.4 22.6 6.6 | 4.61 |
| 1560 | 7.02, 0.00 | 7.92, 0.00 | 2.86, 0.00 | 20.4 22.6 6.6 | 4.35 |
| 1600 | 7.04, 0.00 | 7.93, 0.00 | 2.86, 0.00 | 20.5 22.7 6.6 | 4.11 |
| 1640 | 7.05, 0.00 | 7.95, 0.00 | 2.86, 0.00 | 20.5 22.7 6.6 | 3.89 |
| 1680 | 7.06, 0.00 | 7.96, 0.00 | 2.86, 0.00 | 20.5 22.7 6.6 | 3.69 |
| 1720 | 7.07, 0.00 | 7.97, 0.00 | 2.87, 0.00 | 20.6 22.7 6.6 | 3.50 |
| 1760 | 7.08, 0.00 | 7.98, 0.00 | 2.87, 0.00 | 20.6 22.8 6.6 | 3.33 |
| 1800 | 7.09, 0.00 | 7.99, 0.00 | 2.87, 0.00 | 20.6 22.8 6.6 | 3.18 |
| 1840 | 7.10, 0.00 | 8.00, 0.00 | 2.87, 0.00 | 20.6 22.8 6.6 | 3.03 |
| 1880 | 7.11, 0.00 | 8.01, 0.00 | 2.87, 0.00 | 20.7 22.8 6.6 | 2.90 |
| 1920 | 7.11, 0.00 | 8.02, 0.00 | 2.87, 0.00 | 20.7 22.9 6.6 | 2.77 |
| 1960 | 7.12, 0.00 | 8.03, 0.00 | 2.87, 0.00 | 20.7 22.9 6.6 | 2.66 |
| 2000 | 7.13, 0.00 | 8.04, 0.00 | 2.87, 0.00 | 20.7 22.9 6.6 | 2.56 |
| 2040 | 7.13, 0.00 | 8.04, 0.00 | 2.87, 0.00 | 20.7 22.9 6.7 | 2.47 |
| 2080 | 7.14, 0.00 | 8.05, 0.00 | 2.87, 0.00 | 20.7 22.9 6.7 | 2.39 |
| 2120 | 7.14, 0.00 | 8.06, 0.00 | 2.87, 0.00 | 20.7 22.9 6.7 | 2.32 |
| 2160 | 7.15, 0.00 | 8.06, 0.00 | 2.88, 0.00 | 20.8 23.0 6.7 | 2.27 |
| 2200 | 7.15, 0.00 | 8.07, 0.00 | 2.88, 0.00 | 20.8 23.0 6.7 | 2.25 |
| 2240 | 7.16, 0.00 | 8.07, 0.00 | 2.88, 0.00 | 20.8 23.0 6.7 | 2.30 |
| 2280 | 7.16, 0.00 | 8.08, 0.00 | 2.88, 0.00 | 20.8 23.0 6.7 | 2.48 |
| 2320 | 7.17, 0.00 | 8.08, 0.00 | 2.88, 0.00 | 20.8 23.0 6.7 | 3.12 |
| 2360 | 7.17, 0.00 | 8.09, 0.00 | 2.88, 0.00 | 20.8 23.0 6.7 | 6.04 |
| 2400 | 7.18, 0.00 | 8.09, 0.00 | 2.88, 0.00 | 20.8 23.0 6.7 | 15.2 |
| 2440 | 7.18, 0.00 | 8.10, 0.00 | 2.88, 0.00 | 20.8 23.0 6.7 | 5.28 |
| 2480 | 7.18, 0.00 | 8.10, 0.00 | 2.88, 0.00 | 20.8 23.0 6.7 | 2.81 |
| 2520 | 7.19, 0.00 | 8.10, 0.00 | 2.88, 0.00 | 20.8 23.0 6.7 | 2.13 |
| 2560 | 7.19, 0.00 | 8.11, 0.00 | 2.88, 0.00 | 20.9 23.1 6.7 | 1.84 |
| 2600 | 7.19, 0.00 | 8.11, 0.00 | 2.88, 0.00 | 20.9 23.1 6.7 | 1.67 |
| 2640 | 7.19, 0.00 | 8.11, 0.00 | 2.88, 0.00 | 20.9 23.1 6.7 | 1.56 |
| 2680 | 7.20, 0.00 | 8.12, 0.00 | 2.88, 0.00 | 20.9 23.1 6.7 | 1.48 |
| 2720 | 7.20, 0.00 | 8.12, 0.00 | 2.88, 0.00 | 20.9 23.1 6.7 | 1.41 |
| 2760 | 7.20, 0.00 | 8.12, 0.00 | 2.88, 0.00 | 20.9 23.1 6.7 | 1.35 |
| 2800 | 7.20, 0.00 | 8.13, 0.00 | 2.88, 0.00 | 20.9 23.1 6.7 | 1.30 |

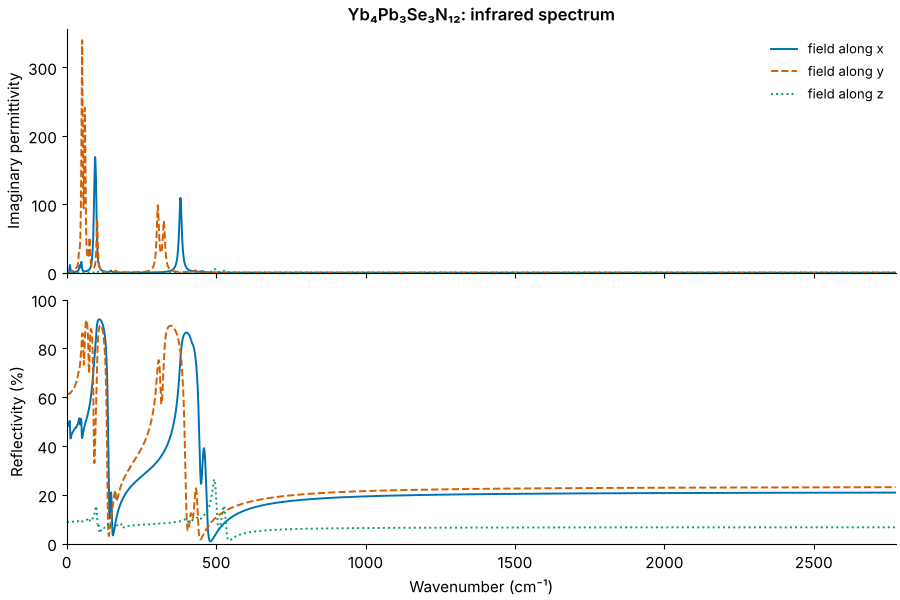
The imaginary permittivity (top) and the reflectivity at normal incidence (bottom) of polymorph S42 of Yb4Pb3Se3N12, for light polarised along each Cartesian axis. Each line has an assumed width of 3 cm⁻¹ plus 2% of its frequency.

Without damping, the widest bands of negative permittivity are 381–447 cm⁻¹ along x; 326–399 cm⁻¹ along y; 494–503 cm⁻¹ along z.

## Error bars

The whole strength is 12588 ± 36 km/mol per formula unit. Worked out again, it changes by 4.9 with every frequency raised by 1.55%, as the tests moved the first frozen mode, with its noise added in quadrature; by 34.7 with the field's response from the other k-mesh. In quadrature those give 35.1.

The error bars are numerical, and rounded up. They leave out the functional's own error, which is usually the larger, and all effects of temperature.

## Limits

Widths are assumed. Overtones, combinations, free carriers and the shifts that a powder's grains cause are left out.
